# The orderings of K2NaCa6Ta6Tl2CuO24 on framework F1

The nominal charges in K2NaCa6Ta6Tl2CuO24 are K +1, Na +1, Ca +2, Ta +5, Tl +1, Cu +1 and O -2. This lists ways in which its elements can be arranged on one framework, each relaxed, atoms and cell together. These energies come from a learned interatomic potential, not from DFT, and are for static structures at zero pressure.

Framework F1 was taken from state S1. In its cell of 42 atoms, Na, K, Cu and Tl share sites, which gives 180 arrangements. With the shared sites taken as alike it has space group Cm, and 2 symmetry operations map the cell on itself. Symmetry leaves 180 distinct ones, and all were relaxed. In 152 the atoms left the framework as they relaxed.

The mean cell, in Å and degrees: a 8.139, b 9.837, c 9.837, α 111.7, β 103.3, γ 103.4
Its other atoms, in fractional coordinates:
Ca 0.781 0.083 0.436
Ca 0.781 0.436 0.083
Ca 0.448 0.409 0.771
Ca 0.448 0.771 0.409
Ca 0.114 0.745 0.103
Ca 0.114 0.103 0.745
Ta 0.280 0.441 0.072
Ta 0.617 0.740 0.116
Ta 0.951 0.779 0.406
Ta 0.280 0.072 0.441
Ta 0.617 0.116 0.740
Ta 0.951 0.406 0.779
O 0.674 0.953 0.166
O 0.851 0.711 0.152
O 0.379 0.696 0.137
O 0.555 0.674 0.894
O 0.675 0.166 0.953
O 0.518 0.489 0.046
O 0.045 0.467 0.032
O 0.887 0.565 0.349
O 0.345 0.289 0.504
O 0.518 0.046 0.489
O 0.045 0.032 0.467
O 0.227 0.014 0.228
O 0.345 0.504 0.289
O 0.185 0.822 0.378
O 0.711 0.806 0.358
O 0.555 0.894 0.674
O 0.007 0.618 0.841
O 0.185 0.378 0.822
O 0.711 0.358 0.806
O 0.887 0.350 0.565
O 0.007 0.841 0.618
O 0.851 0.152 0.711
O 0.379 0.137 0.696
O 0.226 0.228 0.014
The shared sites:
1 0.149 0.489 0.488
2 0.551 0.777 0.777
3 0.472 0.300 0.300
4 0.929 0.061 0.061
5 0.421 0.991 0.991
6 0.825 0.610 0.610

Each line gives the elements on the shared sites in that order, the space group before relaxing if it isn't P1, the number of arrangements that symmetry makes the same as this one, the relaxed volume in Å³/atom, and the energy in meV per atom above the lowest state of K2NaCa6Ta6Tl2CuO24 that the search found. These are the 100 lowest of the 180, in no order.

Tl K Na Cu K Tl, Cm, ×1, 15.88, +5.3, left the framework
Tl K Cu K Tl Na, Cm, ×1, 15.75, +7.4, left the framework
K Cu Tl K Na Tl, Cm, ×1, 15.86, +3.3
K Tl Cu Tl K Na, Cm, ×1, 15.82, +8.4, left the framework
Tl Tl K Na Cu K, Cm, ×1, 15.90, +2.3, left the framework
K Na Cu Tl Tl K, Cm, ×1, 16.01, +6.2, left the framework
Cu K Tl Na Tl K, Cm, ×1, 15.75, +6.7, left the framework
K K Na Tl Tl Cu, Cm, ×1, 15.91, +2.3, left the framework
Tl K K Tl Cu Na, Cm, ×1, 15.89, +8.8, left the framework
K Cu Na Tl K Tl, Cm, ×1, 15.96, +2.0
Na Cu Tl K Tl K, Cm, ×1, 15.84, +9.3
Tl Tl Na K K Cu, Cm, ×1, 15.99, +8.6, left the framework
Tl K K Cu Tl Na, Cm, ×1, 15.98, +4.3, left the framework
Cu Tl K K Na Tl, Cm, ×1, 16.01, +6.2, left the framework
Na K K Tl Cu Tl, Cm, ×1, 15.69, +7.9, left the framework
K Na Tl Tl K Cu, Cm, ×1, 15.93, +2.9, left the framework
K K Tl Na Tl Cu, Cm, ×1, 15.74, +6.7, left the framework
K Cu K Tl Tl Na, Cm, ×1, 15.93, +6.9
K Cu Tl Na K Tl, Cm, ×1, 15.74, +6.5
K Tl Na K Cu Tl, Cm, ×1, 15.93, +2.9, left the framework
K Na Tl K Tl Cu, Cm, ×1, 15.88, +8.5, left the framework
Tl K Na K Cu Tl, Cm, ×1, 15.88, +5.4, left the framework
Na K Cu Tl K Tl, Cm, ×1, 15.92, +2.5, left the framework
Cu K Tl Tl Na K, Cm, ×1, 15.82, +8.7, left the framework
Tl K Cu Tl K Na, Cm, ×1, 15.93, +2.9, left the framework
Tl Tl K Cu Na K, Cm, ×1, 15.88, +8.4, left the framework
K Tl Cu K Tl Na, Cm, ×1, 15.80, +8.7, left the framework
K Tl Na Cu K Tl, Cm, ×1, 15.94, +2.9, left the framework
K Cu Na K Tl Tl, Cm, ×1, 15.92, +0.9
Cu Na Tl K Tl K, Cm, ×1, 15.82, +6.0, left the framework
K Tl K Tl Cu Na, Cm, ×1, 15.98, +8.4, left the framework
Tl Cu Na K K Tl, Cm, ×1, 15.91, +2.3
Tl K Na K Tl Cu, Cm, ×1, 15.88, +7.2, left the framework
K K Tl Cu Na Tl, Cm, ×1, 15.74, +6.5, left the framework
Tl Na Cu K Tl K, Cm, ×1, 15.91, +0.9, left the framework
Na Cu K K Tl Tl, Cm, ×1, 15.76, +7.4
K Na Tl K Cu Tl, Cm, ×1, 15.74, +6.5, left the framework
Tl Tl Cu K K Na, Cm, ×1, 15.86, +7.0, left the framework
Cu Na K Tl K Tl, Cm, ×1, 15.92, +0.9, left the framework
Na Tl Cu K K Tl, Cm, ×1, 15.94, +9.6, left the framework
Tl Cu K K Tl Na, Cm, ×1, 15.92, +6.2
Cu Tl Tl K Na K, Cm, ×1, 15.89, +8.4, left the framework
Tl Na Tl K K Cu, Cm, ×1, 15.92, +6.9, left the framework
Cu Tl Na Tl K K, Cm, ×1, 15.93, +2.9, left the framework
K Na Tl Cu K Tl, Cm, ×1, 15.85, +3.3, left the framework
K K Na Tl Cu Tl, Cm, ×1, 15.86, +6.7, left the framework
Tl Cu K Tl K Na, Cm, ×1, 15.89, +2.3, left the framework
Tl K Tl Na K Cu, Cm, ×1, 16.01, +6.2, left the framework
Cu K K Tl Na Tl, Cm, ×1, 15.91, +0.9, left the framework
Cu Tl Na K Tl K, Cm, ×1, 15.90, +2.3, left the framework
K Tl Na K Tl Cu, Cm, ×1, 15.91, +7.2, left the framework
Cu K Tl K Tl Na, Cm, ×1, 15.83, +6.0, left the framework
Tl Tl K K Cu Na, Cm, ×1, 15.99, +4.3, left the framework
Tl K Cu Na Tl K, Cm, ×1, 15.81, +9.2, left the framework
K K Tl Na Cu Tl, Cm, ×1, 15.87, +9.7, left the framework
Tl K Na Tl K Cu, Cm, ×1, 15.91, +0.9, left the framework
Na Cu K Tl K Tl, Cm, ×1, 15.71, +9.7
Tl Na Cu Tl K K, Cm, ×1, 15.95, +2.0, left the framework
Tl K Tl K Na Cu, Cm, ×1, 15.88, +4.6, left the framework
K Cu Tl Tl K Na, Cm, ×1, 15.93, +2.9
K Cu K Na Tl Tl, Cm, ×1, 15.82, +9.2
Tl K Tl Cu K Na, Cm, ×1, 15.90, +2.3, left the framework
K Na K Tl Tl Cu, Cm, ×1, 15.94, +9.6, left the framework
Tl K K Na Cu Tl, Cm, ×1, 15.81, +8.7, left the framework
Tl Na Cu K K Tl, Cm, ×1, 15.91, +2.3, left the framework
K Tl Tl K Cu Na, Cm, ×1, 15.95, +2.0, left the framework
Na K Tl Cu K Tl, Cm, ×1, 15.72, +2.5, left the framework
Tl Tl Na Cu K K, Cm, ×1, 15.89, +4.6, left the framework
Tl Cu Na K Tl K, Cm, ×1, 15.93, +4.1
K Tl Cu Na K Tl, Cm, ×1, 15.91, +2.3, left the framework
Tl K Tl K Cu Na, Cm, ×1, 15.91, +2.3, left the framework
Tl Cu Na Tl K K, Cm, ×1, 15.97, +4.2, left the framework
Tl Tl K K Na Cu, Cm, ×1, 15.93, +8.1, left the framework
K Cu Tl K Tl Na, Cm, ×1, 15.91, 0.0
Cu Tl Na K K Tl, Cm, ×1, 15.93, +6.9, left the framework
Na Tl Cu Tl K K, Cm, ×1, 15.92, +2.9, left the framework
Na K Tl K Cu Tl, Cm, ×1, 15.72, +2.5, left the framework
Tl Tl Na K Cu K, Cm, ×1, 15.90, +2.3, left the framework
K Tl Tl Cu K Na, Cm, ×1, 15.92, +0.9, left the framework
Cu K Tl K Na Tl, Cm, ×1, 15.82, +9.2, left the framework
Cu K Na Tl K Tl, Cm, ×1, 15.91, 0.0, left the framework
Tl Cu Tl K K Na, Cm, ×1, 15.84, +4.3
Na Cu Tl K K Tl, Cm, ×1, 15.72, +2.5
Na K Tl K Tl Cu, Cm, ×1, 15.72, +5.2, left the framework
K Tl Tl Cu Na K, Cm, ×1, 15.82, +9.2, left the framework
Tl K Tl Na Cu K, Cm, ×1, 15.86, +7.0, left the framework
Tl K K Tl Na Cu, Cm, ×1, 15.91, 0.0, left the framework
K Cu Na Tl Tl K, Cm, ×1, 16.00, +6.2
K Na Cu Tl K Tl, Cm, ×1, 15.95, +4.0, left the framework
Tl K Na Cu Tl K, Cm, ×1, 15.88, +8.1, left the framework
K Tl K Tl Na Cu, Cm, ×1, 15.94, +8.1, left the framework
K Na K Tl Cu Tl, Cm, ×1, 15.75, +9.6, left the framework
Tl K Tl Cu Na K, Cm, ×1, 15.81, +4.7, left the framework
K Tl Na Cu Tl K, Cm, ×1, 15.93, +6.9, left the framework
K Na Cu K Tl Tl, Cm, ×1, 15.93, +4.2, left the framework
Na K Cu Tl Tl K, Cm, ×1, 15.90, +8.1, left the framework
Tl Na K Tl K Cu, Cm, ×1, 15.92, 0.0, left the framework
K Tl Na Tl Cu K, Cm, ×1, 15.90, +9.0, left the framework
Cu K Na K Tl Tl, Cm, ×1, 15.89, +4.6, left the framework
Cu Tl K Tl Na K, Cm, ×1, 15.95, +2.0, left the framework

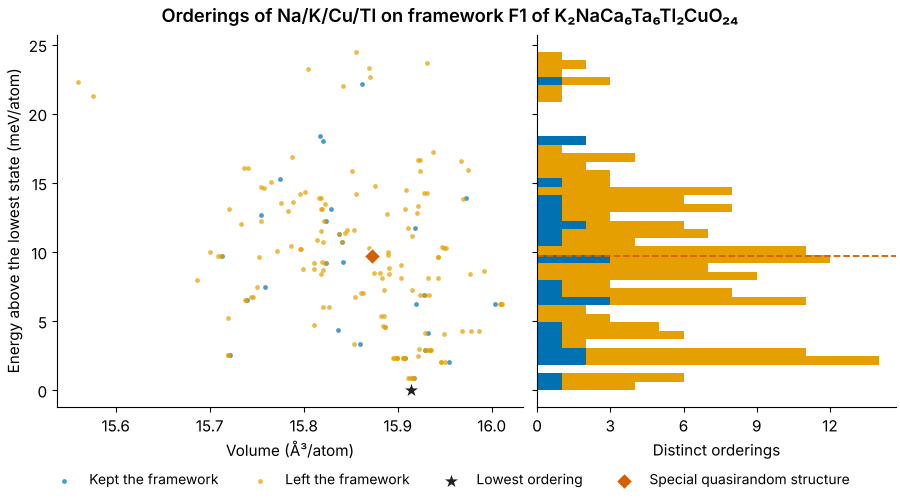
The 180 distinct orderings of Na/K/Cu/Tl in the 42-atom cell of framework F1 lie from 0.0 to +24.5 meV/atom once relaxed. The special quasirandom structure lies at +9.7. The mean over all arrangements is +9.1. In 152 the atoms left the framework.
